# Photoelasticity: Sc2SnI8, polymorph F1

The nominal charges in Sc2SnI8 are Sc +3, Sn +2 and I -1.

The state of this polymorph that was run is F1-1.

The modes are from r²SCAN+rVV10, and the response to a field from r²SCAN, in our DFT code.

A strain changes the refractive indices. The photoelastic tensor p is the slope of the inverse of ε∞ against the strain.

The relaxed cell was strained in each of the six ways, in both senses, with the atoms held at their fractional places. The stress in GPa, positive in tension, and the forces in eV/Å are from r²SCAN+rVV10 on a mesh of 5×5×2 k-points. ε∞ is from r²SCAN on a mesh of 4×4×2. That was only the starting mesh: at a gap of 1.90 eV our DFT code was left to choose the final one, which needn't settle ε∞ itself, and a finer start needn't end on a finer mesh. Shears are engineering strains, and tensors are listed as xx, yy, zz, yz, xz and xy. Our DFT code returned:

```
strain xx +1%
stress 0.5654 0.2299 0.1878 0.0148 -0.0322 -0.0955
ε∞ 5.688231 4.495101 5.545543 -0.354843 -0.008127 -0.024457
Sc1 0.00064 -0.00840 0.02454
Sc2 -0.00372 0.00563 -0.01084
Sc3 -0.00064 0.00840 -0.02454
Sc4 0.00372 -0.00563 0.01084
Sn1 0.00195 -0.01506 0.03254
Sn2 -0.00195 0.01506 -0.03254
I1 0.01602 -0.04346 -0.00202
I2 0.03804 -0.05271 0.00377
I3 -0.01942 0.04176 0.02476
I4 -0.04557 -0.02826 -0.00995
I5 -0.05575 0.04617 -0.00377
I6 0.06085 -0.03596 -0.02889
I7 0.01942 -0.04176 -0.02476
I8 -0.03841 0.04144 0.03259
I9 0.03841 -0.04144 -0.03259
I10 0.05575 -0.04617 0.00377
I11 -0.03804 0.05271 -0.00377
I12 -0.06085 0.03596 0.02889
I13 0.04557 0.02826 0.00995
I14 -0.04496 -0.02807 -0.00841
I15 0.04496 0.02807 0.00841
I16 -0.01602 0.04346 0.00202

strain xx -1%
stress -0.6101 -0.2473 -0.1996 -0.0187 0.0393 0.1189
ε∞ 5.747878 4.558987 5.628244 -0.361869 -0.017839 -0.048137
Sc1 -0.00124 0.00847 -0.02549
Sc2 -0.00165 -0.00474 0.01348
Sc3 0.00124 -0.00847 0.02549
Sc4 0.00165 0.00474 -0.01348
Sn1 0.00009 0.01328 -0.03402
Sn2 -0.00009 -0.01328 0.03402
I1 -0.02088 0.04696 0.00273
I2 -0.04267 0.05469 -0.00347
I3 0.02170 -0.04198 -0.02753
I4 0.04691 0.02804 0.01071
I5 0.06716 -0.05340 0.00269
I6 -0.06708 0.04298 0.03302
I7 -0.02170 0.04198 0.02753
I8 0.04359 -0.04417 -0.03388
I9 -0.04359 0.04417 0.03388
I10 -0.06716 0.05340 -0.00269
I11 0.04267 -0.05469 0.00347
I12 0.06708 -0.04298 -0.03302
I13 -0.04691 -0.02804 -0.01071
I14 0.04538 0.02713 0.00694
I15 -0.04538 -0.02713 -0.00694
I16 0.02088 -0.04696 -0.00273

strain yy +1%
stress 0.2281 0.5188 0.2000 -0.0579 -0.0507 0.0243
ε∞ 5.659525 4.483879 5.534532 -0.354947 -0.002592 -0.039852
Sc1 -0.01192 -0.00067 -0.00252
Sc2 0.00132 -0.00505 0.00746
Sc3 0.01192 0.00067 0.00252
Sc4 -0.00132 0.00505 -0.00746
Sn1 -0.01166 -0.02913 0.01880
Sn2 0.01166 0.02913 -0.01880
I1 0.00045 -0.07656 0.01697
I2 0.00978 -0.10071 0.02208
I3 0.00027 0.05193 0.01119
I4 -0.03180 -0.08069 0.00528
I5 -0.00331 0.08586 -0.01979
I6 0.02377 -0.03797 -0.01485
I7 -0.00027 -0.05193 -0.01119
I8 -0.01888 0.04768 0.02729
I9 0.01888 -0.04768 -0.02729
I10 0.00331 -0.08586 0.01979
I11 -0.00978 0.10071 -0.02208
I12 -0.02377 0.03797 0.01485
I13 0.03180 0.08069 -0.00528
I14 -0.03383 -0.08522 0.00759
I15 0.03383 0.08522 -0.00759
I16 -0.00045 0.07656 -0.01697

strain yy -1%
stress -0.2491 -0.5507 -0.2127 0.0683 0.0595 -0.0240
ε∞ 5.777450 4.571012 5.638954 -0.361985 -0.023775 -0.032251
Sc1 0.01149 0.00029 0.00232
Sc2 -0.00643 0.00583 -0.00549
Sc3 -0.01149 -0.00029 -0.00232
Sc4 0.00643 -0.00583 0.00549
Sn1 0.01454 0.02847 -0.01994
Sn2 -0.01454 -0.02847 0.01994
I1 -0.00110 0.08071 -0.01928
I2 -0.00928 0.10320 -0.02488
I3 -0.00153 -0.04981 -0.01167
I4 0.03394 0.08406 -0.00754
I5 0.00851 -0.09283 0.02143
I6 -0.02599 0.04230 0.01743
I7 0.00153 0.04981 0.01167
I8 0.02082 -0.04757 -0.02739
I9 -0.02082 0.04757 0.02739
I10 -0.00851 0.09283 -0.02143
I11 0.00928 -0.10320 0.02488
I12 0.02599 -0.04230 -0.01743
I13 -0.03394 -0.08406 0.00754
I14 0.03514 0.08817 -0.01220
I15 -0.03514 -0.08817 0.01220
I16 0.00110 -0.08071 0.01928

strain zz +1%
stress 0.1860 0.1994 0.5875 0.0324 0.0789 0.0725
ε∞ 5.670596 4.494381 5.538348 -0.353918 -0.026922 -0.043558
Sc1 0.01079 0.00674 -0.02236
Sc2 -0.00558 -0.00107 0.02170
Sc3 -0.01079 -0.00674 0.02236
Sc4 0.00558 0.00107 -0.02170
Sn1 0.01462 0.00021 0.04386
Sn2 -0.01462 -0.00021 -0.04386
I1 -0.01956 -0.03308 -0.00043
I2 0.00293 -0.02950 0.01825
I3 0.01953 0.02934 0.06367
I4 -0.03672 -0.04644 -0.04296
I5 -0.00178 0.02593 -0.00480
I6 -0.01156 -0.03362 -0.07293
I7 -0.01953 -0.02934 -0.06367
I8 0.00748 0.03361 0.07983
I9 -0.00748 -0.03361 -0.07983
I10 0.00178 -0.02593 0.00480
I11 -0.00293 0.02950 -0.01825
I12 0.01156 0.03362 0.07293
I13 0.03672 0.04644 0.04296
I14 -0.03483 -0.04490 -0.04570
I15 0.03483 0.04490 0.04570
I16 0.01956 0.03308 0.00043

strain zz -1%
stress -0.2014 -0.2134 -0.6367 -0.0413 -0.0926 -0.0754
ε∞ 5.765600 4.560171 5.636615 -0.363107 0.001909 -0.028609
Sc1 -0.01125 -0.00697 0.02337
Sc2 -0.00062 0.00247 -0.01987
Sc3 0.01125 0.00697 -0.02337
Sc4 0.00062 -0.00247 0.01987
Sn1 -0.01426 -0.00368 -0.04546
Sn2 0.01426 0.00368 0.04546
I1 0.01953 0.03560 0.00280
I2 -0.00303 0.02901 -0.01953
I3 -0.02323 -0.02869 -0.07110
I4 0.03987 0.04904 0.04903
I5 0.00797 -0.03019 0.00383
I6 0.01433 0.04002 0.08038
I7 0.02323 0.02869 0.07110
I8 -0.00989 -0.03510 -0.08519
I9 0.00989 0.03510 0.08519
I10 -0.00797 0.03019 -0.00383
I11 0.00303 -0.02901 0.01953
I12 -0.01433 -0.04002 -0.08038
I13 -0.03987 -0.04904 -0.04903
I14 0.03675 0.04668 0.04987
I15 -0.03675 -0.04668 -0.04987
I16 -0.01953 -0.03560 -0.00280

strain yz +2%
stress 0.0235 -0.1430 0.0543 0.4364 0.1427 -0.1169
ε∞ 5.708939 4.521811 5.579709 -0.360860 -0.043966 -0.019523
Sc1 0.03289 -0.00487 0.01752
Sc2 -0.00707 0.00678 -0.00527
Sc3 -0.03289 0.00487 -0.01752
Sc4 0.00707 -0.00678 0.00527
Sn1 0.03936 0.04381 0.00530
Sn2 -0.03936 -0.04381 -0.00530
I1 0.01703 0.03983 -0.06878
I2 0.03220 0.05105 -0.05902
I3 -0.01220 0.02498 0.06494
I4 0.00273 0.02127 -0.08746
I5 -0.03792 -0.05183 0.06074
I6 -0.01303 -0.03535 -0.07281
I7 0.01220 -0.02498 -0.06494
I8 0.00577 0.05528 0.06652
I9 -0.00577 -0.05528 -0.06652
I10 0.03792 0.05183 -0.06074
I11 -0.03220 -0.05105 0.05902
I12 0.01303 0.03535 0.07281
I13 -0.00273 -0.02127 0.08746
I14 0.00821 0.02205 -0.08311
I15 -0.00821 -0.02205 0.08311
I16 -0.01703 -0.03983 0.06878

strain yz -2%
stress -0.0432 0.1092 -0.0931 -0.4356 -0.1410 0.1062
ε∞ 5.728158 4.532235 5.594793 -0.354712 0.018713 -0.053144
Sc1 -0.03409 0.00400 -0.01690
Sc2 0.00214 -0.00478 0.00690
Sc3 0.03409 -0.00400 0.01690
Sc4 -0.00214 0.00478 -0.00690
Sn1 -0.03683 -0.04389 -0.00747
Sn2 0.03683 0.04389 0.00747
I1 -0.01561 -0.03412 0.06657
I2 -0.03030 -0.04707 0.05637
I3 0.00784 -0.02792 -0.06836
I4 0.00131 -0.01404 0.08858
I5 0.04103 0.04114 -0.05929
I6 0.01259 0.04035 0.07898
I7 -0.00784 0.02792 0.06836
I8 -0.00571 -0.05700 -0.07152
I9 0.00571 0.05700 0.07152
I10 -0.04103 -0.04114 0.05929
I11 0.03030 0.04707 -0.05637
I12 -0.01259 -0.04035 -0.07898
I13 -0.00131 0.01404 -0.08858
I14 -0.00499 -0.01505 0.08214
I15 0.00499 0.01505 -0.08214
I16 0.01561 0.03412 -0.06657

strain xz +2%
stress -0.0881 -0.1176 0.1575 0.1379 0.3921 0.0364
ε∞ 5.733991 4.540679 5.563495 -0.376032 0.002918 -0.041819
Sc1 0.04863 0.00497 -0.00889
Sc2 -0.04419 -0.00562 0.01044
Sc3 -0.04863 -0.00497 0.00889
Sc4 0.04419 0.00562 -0.01044
Sn1 0.05773 0.02923 0.01207
Sn2 -0.05773 -0.02923 -0.01207
I1 0.00774 0.02234 -0.04423
I2 0.00144 0.03680 0.00589
I3 0.06368 -0.00866 0.04263
I4 -0.01904 0.00196 -0.06576
I5 -0.00008 -0.04111 -0.01252
I6 -0.05868 -0.00866 -0.01822
I7 -0.06368 0.00866 -0.04263
I8 0.05544 0.00775 0.01846
I9 -0.05544 -0.00775 -0.01846
I10 0.00008 0.04111 0.01252
I11 -0.00144 -0.03680 -0.00589
I12 0.05868 0.00866 0.01822
I13 0.01904 -0.00196 0.06576
I14 -0.01484 0.00147 -0.06438
I15 0.01484 -0.00147 0.06438
I16 -0.00774 -0.02234 0.04423

strain xz -2%
stress 0.0546 0.1023 -0.1851 -0.1458 -0.3995 -0.0355
ε∞ 5.703453 4.513704 5.609371 -0.340695 -0.028718 -0.030574
Sc1 -0.04955 -0.00536 0.00739
Sc2 0.03827 0.00704 -0.00912
Sc3 0.04955 0.00536 -0.00739
Sc4 -0.03827 -0.00704 0.00912
Sn1 -0.05694 -0.03145 -0.01599
Sn2 0.05694 0.03145 0.01599
I1 -0.00815 -0.01950 0.04697
I2 -0.00266 -0.03600 -0.00691
I3 -0.06713 0.00810 -0.04703
I4 0.02398 0.00147 0.07077
I5 0.00845 0.03464 0.01269
I6 0.05756 0.01519 0.02647
I7 0.06713 -0.00810 0.04703
I8 -0.05644 -0.01014 -0.02356
I9 0.05644 0.01014 0.02356
I10 -0.00845 -0.03464 -0.01269
I11 0.00266 0.03600 0.00691
I12 -0.05756 -0.01519 -0.02647
I13 -0.02398 -0.00147 -0.07077
I14 0.01870 0.00115 0.06722
I15 -0.01870 -0.00115 -0.06722
I16 0.00815 0.01950 -0.04697

strain xy +2%
stress -0.2396 0.0254 0.1398 -0.1124 0.0436 0.5090
ε∞ 5.758813 4.519996 5.560137 -0.341897 -0.017243 -0.035404
Sc1 -0.01487 0.00837 -0.02926
Sc2 0.01189 -0.00468 0.02807
Sc3 0.01487 -0.00837 0.02926
Sc4 -0.01189 0.00468 -0.02807
Sn1 -0.02019 -0.01219 0.00659
Sn2 0.02019 0.01219 -0.00659
I1 -0.10473 0.00577 0.01594
I2 -0.09925 0.02369 0.02997
I3 0.08407 -0.00921 -0.01524
I4 -0.05630 -0.06598 0.00127
I5 0.10405 -0.01174 -0.03758
I6 -0.08095 0.05138 -0.01152
I7 -0.08407 0.00921 0.01524
I8 0.08038 -0.04478 0.00191
I9 -0.08038 0.04478 -0.00191
I10 -0.10405 0.01174 0.03758
I11 0.09925 -0.02369 -0.02997
I12 0.08095 -0.05138 0.01152
I13 0.05630 0.06598 -0.00127
I14 -0.05668 -0.06523 -0.00038
I15 0.05668 0.06523 0.00038
I16 0.10473 -0.00577 -0.01594

strain xy -2%
stress 0.1894 -0.0711 -0.1557 0.1106 -0.0288 -0.4838
ε∞ 5.676908 4.534972 5.612588 -0.373828 -0.008359 -0.037217
Sc1 0.01470 -0.00773 0.02879
Sc2 -0.01711 0.00632 -0.02798
Sc3 -0.01470 0.00773 -0.02879
Sc4 0.01711 -0.00632 0.02798
Sn1 0.02261 0.01272 -0.00871
Sn2 -0.02261 -0.01272 0.00871
I1 0.09749 0.00200 -0.01541
I2 0.09528 -0.01436 -0.03066
I3 -0.07819 0.00431 0.01382
I4 0.05974 0.07090 -0.00231
I5 -0.09282 -0.00193 0.03725
I6 0.07261 -0.04120 0.01667
I7 0.07819 -0.00431 -0.01382
I8 -0.07351 0.03820 -0.00477
I9 0.07351 -0.03820 0.00477
I10 0.09282 0.00193 -0.03725
I11 -0.09528 0.01436 0.03066
I12 -0.07261 0.04120 -0.01667
I13 -0.05974 -0.07090 0.00231
I14 0.05910 0.06928 -0.00290
I15 -0.05910 -0.06928 0.00290
I16 -0.09749 -0.00200 0.01541
```

For the strain xx, ε∞ xx has the slope (5.688231 − 5.747878)/0.02 = -2.9824. The slope of the inverse is −ε∞⁻¹ (slope) ε∞⁻¹. Here and for the indices, ε∞ is the unstrained one of the permittivity's run, from a mesh of 4×4×2, whose xx, yy, zz, yz, xz and xy are 5.7145, 4.5262, 5.5814, -0.3568, -0.0127, -0.0358. With the light's pairs xx, yy, zz, yz, xz and xy as rows and the strains as columns, and averaged over the symmetry, p with the atoms held is:

```
 0.091   0.181   0.146   0.015  -0.023  -0.063
 0.155   0.214   0.161   0.013  -0.027   0.014
 0.133   0.168   0.158   0.013   0.041   0.039
 0.006   0.013   0.005   0.008   0.036  -0.027
-0.018  -0.031   0.048   0.047  -0.024   0.007
-0.045   0.015   0.035  -0.029   0.009  -0.002
```

The strain's forces shift the atoms by the inverse of the force constants times those forces, and the Raman tensors turn the shifts into a further change of ε∞, 4π/V times their product. That adds:

```
 0.022   0.017   0.042  -0.012   0.009   0.042
 0.153   0.263   0.167   0.036   0.007  -0.008
 0.080   0.063   0.084  -0.004  -0.016  -0.017
 0.023   0.069   0.034   0.021  -0.002   0.005
-0.005   0.016  -0.023  -0.030  -0.011   0.009
 0.003  -0.007   0.002   0.008   0.010   0.006
```

So the whole tensor is:

```
 0.113   0.198   0.188   0.003  -0.015  -0.021
 0.308   0.477   0.328   0.050  -0.021   0.005
 0.213   0.232   0.242   0.009   0.026   0.022
 0.029   0.082   0.039   0.029   0.035  -0.023
-0.023  -0.015   0.025   0.018  -0.035   0.015
-0.043   0.008   0.037  -0.021   0.019   0.004
```

The strain yy was repeated from a mesh of 6×5×3, which returned these values of ε∞ for its two senses:

```
5.658705 4.483537 5.534082 -0.354441 -0.002538 -0.040079
5.776601 4.570508 5.638890 -0.361761 -0.023699 -0.032654
```

Its largest entry is p₂₂ = 0.477. The tests of the frequencies move the ions' part by up to 0.0003, and the Raman tensors' error by up to 0.0022. That repeat moves its column by up to 0.0006. In quadrature, and rounded up, that is ±0.003. The cutoff and the size of the strains weren't tested.

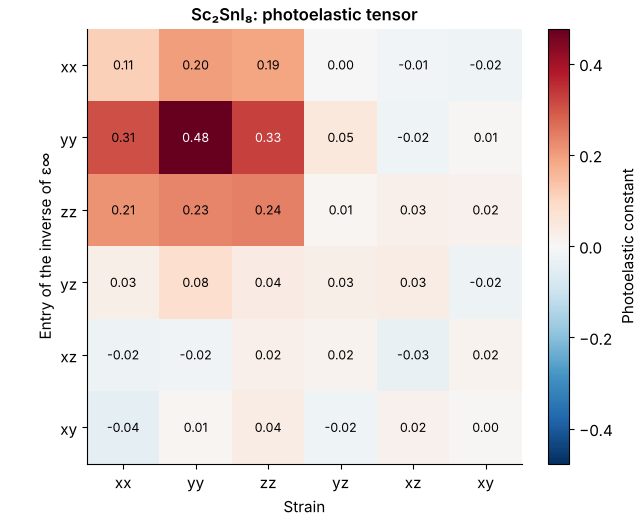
The photoelastic constants of polymorph F1 of Sc2SnI8, with the atoms free: the change of each entry of the inverse of ε∞ for each strain.

The same stresses and forces give the elastic constants in GPa, with the atoms free:

```
31.6   6.2   9.1  -0.9  -1.1  -1.9
 6.2  20.6   7.7   0.3  -0.9   0.3
 9.1   7.7  32.9  -4.4   1.7   1.6
-0.9   0.3  -4.4   8.0   1.5  -1.2
-1.1  -0.9   1.7   1.5   9.5  -0.6
-1.9   0.3   1.6  -1.2  -0.6   6.4
```

Their inverse gives the strains for a pressure of 1 GPa as -1.9958, -3.5696, -1.7854, -1.0686, -0.1010, -0.1986%. Through p, ε∞ then changes by 0.41282, 0.59273 and 0.51592 along x, y and z, and over 2n that is 0.08635, 0.13930 and 0.10919 in the index for each GPa.

Sound bends light in proportion to n⁶p²/ρv³. The density ρ is 4740 kg/m³, and the speed v of a compression along each axis, taken as √(C/ρ) with that axis's own constant, is 2584, 2086 and 2635 m/s. With the light's polarisation as rows and the sound's direction as columns, the figures in 10⁻¹⁵ s³/kg are:

```
 28.91  169.39   76.32
107.61  489.63  114.79
 96.69  216.92  117.44
```

That leaves out the coupling to shear waves along an axis of low symmetry.

The error bars are numerical, and rounded up. They leave out the functional's own error, which is usually the larger, and all effects of temperature.

These are this log's own runs. The modes and the unstrained crystal's tensors are from those of the earlier logs, whose wall times name their builds.

```
Our DFT code, r²SCAN+rVV10, the stress and forces of a strained cell: 22 atoms (P-1 at rest), 5×5×2 k-points, 500 eV, 7 s (median of 12 runs) on one NVIDIA H100 GPU
Our DFT code, r²SCAN, ε∞ of a strained cell: 22 atoms (P-1 at rest), 4×4×2 k-points, 500 eV, 6.5 min (median of 12 runs) on one NVIDIA H100 GPU; the unmoved cell's ε∞ took 7 s, but in a newer build
Our DFT code, r²SCAN, ε∞ of a strained cell, from a finer mesh: 22 atoms (P-1 at rest), 6×5×3 k-points, 500 eV, 9.1 min (median of 2 runs) on one NVIDIA H100 GPU
```
